# Growing a film: the amorphous limit and substrates: Ca9Ge4Kr5O27, polymorph S36

The nominal charges in Ca9Ge4Kr5O27 are Ca +2, Ge +4, Kr +4 and O -2.

Five copies of S1, of 135 atoms each, were melted in the learned potential at 3200 K, which is superheated and no melting point, and held there for 8 ps. Each liquid was relaxed as it stood, and also cooled from 2400 to 640 K at 55 K/ps and then relaxed.

To melt it, the crystal was expanded and heated in steps. The slowest element's mean square displacement in each step, as the median of the five, and then in each held liquid over its second half:
```
1200 K  0.86 Å²
1600 K  1.07 Å²
2000 K  1.31 Å²
2500 K  2.54 Å²
3200 K  4.48 Å²
in the liquids: 11.5 13.3 7.5 16.1 12.7 Å²
```

Energies in meV/atom at 0 K. Strongest Bragg peak (S1 has 0.31; above 0.5 not counted as a glass, a test that a recrystallised sample would pass here). Share of the nominal anions bonded to another one.
```
melt  quench   E - E(S1)  V/V(S1)  Bragg peak  paired anions
   1  at once     +101.4     1.05        0.10           0.46
   2  at once     +107.9     1.03        0.11           0.46
   3  at once     +112.7     1.11        0.13           0.46
   4  at once      +96.9     1.08        0.13           0.46  not fully relaxed
   5  at once     +155.2     1.06        0.09           0.41  not fully relaxed
   1  cooled       +71.5     1.14        0.11           0.42
   2  cooled       +80.1     1.10        0.11           0.44
   3  cooled       +83.8     1.07        0.10           0.44
   4  cooled       +72.6     1.08        0.14           0.44
   5  cooled       +70.5     1.12        0.09           0.44
at once: 5 glasses, lowest +96.9, mean +114.8, standard deviation 23.4
cooled: 5 glasses, lowest +70.5, mean +75.7, standard deviation 5.9
```

The samples are small and were cooled in picoseconds, so a real amorphous film would lie lower, and the limit is an upper bound. The standard deviation is between melts, and leaves out the error of the potential. Only lattices were compared, with nothing calculated of the interface or of reactions at it. Matches in large cells often arise by chance.

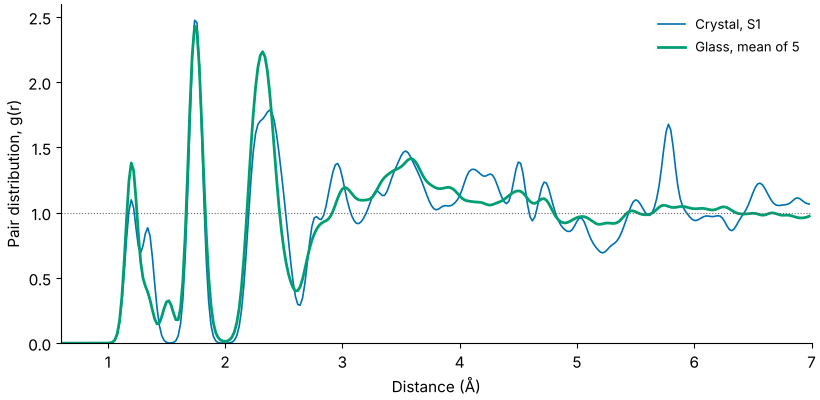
The pair distribution of all atoms in S1 and in the cooled glasses, broadened by 0.05 Å.

Each close polymorph's matches follow. Planes are indexed in the conventional cell on the first line, and a positive strain stretches the film.

```
S36: P1, a b c 5.795 8.297 17.116, angles 100.5 93.1 91.7, from DFT
substrate  face        film plane  cells, film:substrate  area (Å²)  film's strains (%)
InP        (1 1 0)     (0 0 1)                       1:2       49.0  +2.66 -0.67
Au         (1 1 1)     (0 1 -1)                     1:14      102.1  +0.89 -0.66
Ge         (0 0 1)     (0 0 1)                       2:6       95.9  +2.71 -2.85
GaAs       (0 0 1)     (0 0 1)                       2:6       95.7  +2.62 -2.93
MgO        (1 1 1)     (0 1 -1)                     1:14      106.3  +2.95 +1.36
substrates that match: 5 of 29
```

```
S5: P1, a b c 5.775 8.292 17.585, angles 102.3 96.6 91.5, from DFT
substrate  face        film plane  cells, film:substrate  area (Å²)  film's strains (%)
InP        (1 1 0)     (0 0 1)                       1:2       49.0  +2.70 -0.31
LiF        (0 0 1)     (0 0 1)                       1:6       47.5  +2.11 -2.92
Au         (1 1 1)     (0 1 0)                      1:14      102.1  +2.30 -1.09
GaAs       (0 0 1)     (0 0 1)                       2:6       95.7  +2.57 -2.49
Ge         (0 0 1)     (0 0 1)                       2:6       95.9  +2.65 -2.41
KTaO3      (0 0 1)     (0 0 1)                       2:6       95.1  +2.24 -2.80
substrates that match: 6 of 29
```

```
S66: P1, a b c 5.748 8.319 17.864, angles 100.6 91.4 91.7, from DFT
substrate  face        film plane  cells, film:substrate  area (Å²)  film's strains (%)
LiF        (0 0 1)     (0 0 1)                       1:6       47.5  +1.98 -2.64
GaAs       (0 0 1)     (0 0 1)                       2:6       95.7  +2.43 -2.21
Ge         (0 0 1)     (0 0 1)                       2:6       95.9  +2.52 -2.13
KTaO3      (0 0 1)     (0 0 1)                       2:6       95.1  +2.10 -2.52
InP        (0 0 1)     (0 1 0)                       1:6      104.0  +2.84 -1.52
substrates that match: 5 of 29
```

```
S3: P1, a b c 5.786 8.289 17.625, angles 78.4 81.8 88.6, from DFT
substrate  face        film plane  cells, film:substrate  area (Å²)  film's strains (%)
InP        (1 1 0)     (0 0 1)                       1:2       49.0  +2.53 -0.32
Ge         (0 0 1)     (0 0 1)                       2:6       95.9  +2.66 -2.58
GaAs       (0 0 1)     (0 0 1)                       2:6       95.7  +2.57 -2.66
Au         (1 1 1)     (0 1 1)                      1:14      102.1  +2.20 -2.78
KTaO3      (0 0 1)     (0 0 1)                       2:6       95.1  +2.24 -2.97
substrates that match: 5 of 29
```

```
F1: P1, a b c 5.790 8.287 17.156, angles 86.3 80.4 88.7, from DFT, at this ordering's positions with shared sites taken as one
substrate  face        film plane  cells, film:substrate  area (Å²)  film's strains (%)
InP        (1 1 0)     (0 0 1)                       1:2       49.0  +2.41 -0.25
MgO        (1 1 0)     (0 1 0)                       1:8       99.2  +2.25 -1.01
Ge         (0 0 1)     (0 0 1)                       2:6       95.9  +2.65 -2.61
GaAs       (0 0 1)     (0 0 1)                       2:6       95.7  +2.56 -2.69
LiF        (0 0 1)     (0 1 0)                      1:12       94.9  -0.25 -2.87
TiO2       (1 1 0)     (0 1 -1)                      1:6      114.8  +2.07 +0.66
substrates that match: 7 of 29, the first 6 shown
```

```
S18: P1, a b c 5.775 8.281 17.645, angles 88.7 88.4 88.4, from DFT
substrate  face        film plane  cells, film:substrate  area (Å²)  film's strains (%)
InP        (1 1 0)     (0 0 1)                       1:2       49.0  +2.87 -0.34
LiF        (0 0 1)     (0 0 1)                       1:6       47.5  +2.32 -2.98
KTaO3      (1 1 1)     (0 1 1)                       1:4      109.9  +1.10 -2.61
GaAs       (0 0 1)     (0 0 1)                       2:6       95.7  +2.78 -2.55
Au         (1 1 1)     (0 1 0)                      1:14      102.1  +2.83 -2.56
Ge         (0 0 1)     (0 0 1)                       2:6       95.9  +2.86 -2.47
substrates that match: 8 of 29, the first 6 shown
```

```
S48: P1, a b c 5.768 8.262 18.730, angles 102.4 98.5 91.4, from DFT
substrate  face        film plane  cells, film:substrate  area (Å²)  film's strains (%)
LiF        (0 0 1)     (0 0 1)                       1:6       47.5  +2.43 -2.77
InP        (1 1 0)     (0 0 1)                       1:2       49.0  +2.81 +0.04
KTaO3      (0 0 1)     (0 0 1)                       2:6       95.1  +2.55 -2.65
GaAs       (0 0 1)     (0 0 1)                       2:6       95.7  +2.88 -2.34
Ge         (0 0 1)     (0 0 1)                       2:6       95.9  +2.97 -2.25
substrates that match: 5 of 29
```

```
S2: P1, a b c 5.776 8.270 17.537, angles 91.2 90.3 91.5, from DFT
substrate  face        film plane  cells, film:substrate  area (Å²)  film's strains (%)
InP        (1 1 0)     (0 0 1)                       1:2       49.0  +2.74 -0.12
LiF        (0 0 1)     (0 0 1)                       1:6       47.5  +2.36 -2.93
MgAl2O4    (0 0 1)     (0 1 0)                       1:3       97.5  -1.23 -2.50
MgO        (0 0 1)     (0 1 0)                      1:12      105.2  +2.55 +1.24
KTaO3      (1 1 1)     (0 1 1)                       1:4      109.9  -0.15 -2.55
GaAs       (0 0 1)     (0 0 1)                       2:6       95.7  +2.82 -2.50
substrates that match: 9 of 29, the first 6 shown
```

```
S8: P1, a b c 5.801 8.282 17.223, angles 91.9 90.8 91.3, from DFT
substrate  face        film plane  cells, film:substrate  area (Å²)  film's strains (%)
InP        (1 1 0)     (0 0 1)                       1:2       49.0  +2.28 -0.25
MgO        (1 1 0)     (0 0 1)                       1:4       49.6  +2.87 +0.33
MgAl2O4    (0 0 1)     (0 1 0)                       1:3       97.5  -0.30 -2.06
Ge         (0 0 1)     (0 0 1)                       2:6       95.9  +2.68 -2.77
GaAs       (0 0 1)     (0 0 1)                       2:6       95.7  +2.59 -2.85
KTaO3      (1 1 1)     (0 1 1)                       1:4      109.9  +0.78 -2.93
substrates that match: 7 of 29, the first 6 shown
```

```
S4: P1, a b c 5.786 8.290 17.401, angles 96.4 98.1 91.2, from DFT
substrate  face        film plane  cells, film:substrate  area (Å²)  film's strains (%)
InP        (1 1 0)     (0 0 1)                       1:2       49.0  +2.37 -0.16
MgO        (1 1 0)     (0 0 1)                       1:4       49.6  +2.96 +0.42
Ge         (0 0 1)     (0 0 1)                       2:6       95.9  +2.57 -2.49
GaAs       (0 0 1)     (0 0 1)                       2:6       95.7  +2.48 -2.57
KTaO3      (0 0 1)     (0 0 1)                       2:6       95.1  +2.15 -2.88
Au         (1 1 1)     (0 1 1)                      1:16      116.6  +2.09 -1.09
substrates that match: 6 of 29
```

```
S9: P1, a b c 5.777 8.278 17.434, angles 88.5 89.3 88.5, from DFT
substrate  face        film plane  cells, film:substrate  area (Å²)  film's strains (%)
InP        (1 1 0)     (0 0 1)                       1:2       49.0  +2.76 -0.23
LiF        (0 0 1)     (0 0 1)                       1:6       47.5  +2.30 -2.96
MgAl2O4    (0 0 1)     (0 1 0)                       1:3       97.5  -0.91 -2.24
KTaO3      (1 1 1)     (0 1 1)                       1:4      109.9  +2.10 -2.52
GaAs       (0 0 1)     (0 0 1)                       2:6       95.7  +2.76 -2.53
Ge         (0 0 1)     (0 0 1)                       2:6       95.9  +2.84 -2.45
substrates that match: 8 of 29, the first 6 shown
```

```
S53: P1, a b c 5.775 8.252 19.161, angles 102.2 98.0 91.4, from DFT
substrate  face        film plane  cells, film:substrate  area (Å²)  film's strains (%)
InP        (1 1 0)     (0 0 1)                       1:2       49.0  +2.77 +0.10
LiF        (0 0 1)     (0 0 1)                       1:6       47.5  +2.55 -2.87
KTaO3      (0 0 1)     (0 0 1)                       2:6       95.1  +2.67 -2.75
TiO2       (1 1 0)     (0 1 -1)                      1:6      114.8  +2.45 +2.20
substrates that match: 4 of 29
```

```
S6: P1, a b c 5.777 8.287 17.671, angles 97.6 92.2 91.7, from DFT
substrate  face        film plane  cells, film:substrate  area (Å²)  film's strains (%)
InP        (1 1 0)     (0 0 1)                       1:2       49.0  +2.84 -0.42
Au         (1 1 1)     (0 1 0)                      1:14      102.1  +2.25 -2.15
GaAs       (0 0 1)     (0 0 1)                       2:6       95.7  +2.72 -2.60
Ge         (0 0 1)     (0 0 1)                       2:6       95.9  +2.81 -2.52
KTaO3      (0 0 1)     (0 0 1)                       2:6       95.1  +2.39 -2.92
substrates that match: 5 of 29
```

Those substrates' conventional cells, in Å, as relaxed in r²SCAN+rVV10:
```
InP      F-43m     5.887 5.887 5.887
Au       Fm-3m     4.103 4.103 4.103
Ge       Fd-3m     5.654 5.654 5.654
GaAs     F-43m     5.649 5.649 5.649
MgO      Fm-3m     4.187 4.187 4.187
LiF      Fm-3m     3.977 3.977 3.977
KTaO3    Pm-3m     3.982 3.982 3.982
TiO2     P4_2/mnm  4.583 4.583 2.951
MgAl2O4  Fd-3m     8.064 8.064 8.064
```
